# Powder patterns and thermal motion: Mn5Co3F26, polymorph F2

DFT here is VASP in r²SCAN+rVV10.

The nominal charges in Mn5Co3F26 are Mn +4, Co +2 and F -1.

The phonons here are calculated in the learned interatomic potential that was used for the structure search.

A powder pattern is how a laboratory would recognise the phase. The lines' places follow from the cell by Bragg's law, λ = 2d sin θ, and their strengths from the structure factor F = Σ f·exp(−2π² g·U·g)·exp(2πi g·r), summed over the atoms. Here g is the reciprocal vector of length 1/d, r an atom's place, U its tensor of mean square displacements, and f its scattering strength. For X-rays f starts at the atomic number and falls with sin θ/λ, and for neutrons it's a fixed length, which doesn't grow with the atomic number. Both come from standard tables for neutral, natural atoms. The wavelength is set to λ = 1.5406 Å (copper Kα₁) throughout.

Polymorph F2's values are those of ordering F2-14 (P1, 34 atoms) alone. It stands for 100% of the weight at 300 K, which is its own and that of any other orderings that weren't calculated and are assigned to it. It is periodic, so disorder among the sites isn't included.

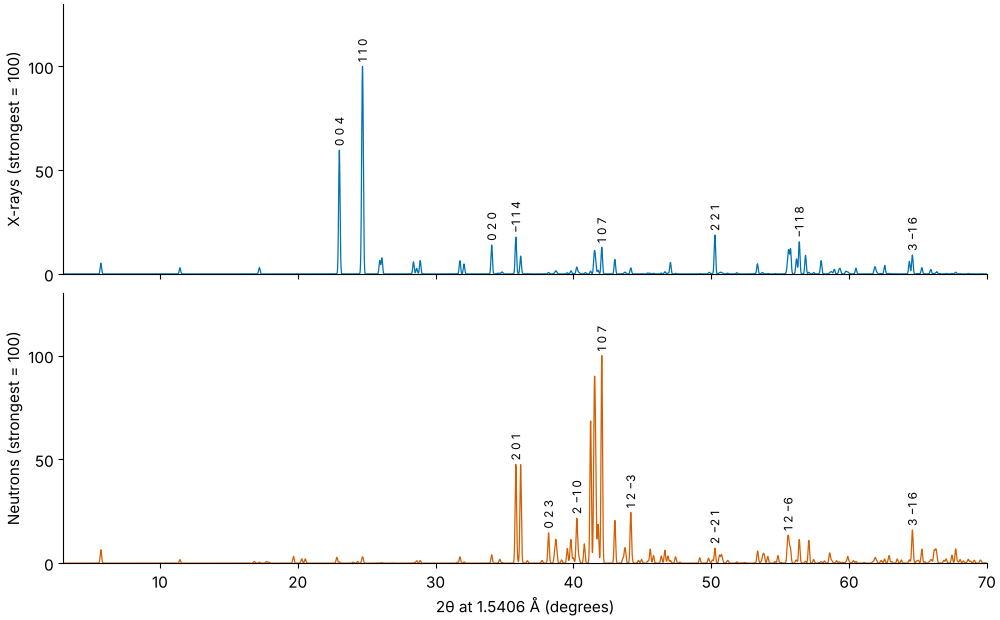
The calculated powder pattern of F2, for X-rays (top) and neutrons (bottom). Lines are given a full width of 0.12°, and some strong peaks are labelled, in the conventional cell of F2, by the reflection that adds the most at their top.

## Polymorph F2

DFT's static cell, in P1, has a = 4.953, b = 5.232 and c = 15.492 Å, with α = 89.4°, β = 80.8° and γ = 90.0°. The thermal strain comes from the learned potential's phonons in twelve strained cells. To first order it is the elastic compliance times Σ E·γ/V, where E is a mode's energy with its zero-point part, γ its Grüneisen tensor and V the volume. At 300 K that gives 1.14%, 0.51% and 0.98% along a, b and c. The cell then has a = 5.010, b = 5.259 and c = 15.644 Å, with α = 89.2°, β = 80.8° and γ = 90.0°, which is 2.7% larger in volume. The fractional coordinates are left as DFT's.

### Thermal motion

An atom of mass m has U = Σ E·e·e*/(m·ω²), averaged over the mesh's wave vectors and summed over the branches, where E is a mode's energy with its zero-point part and e the atom's part of its eigenvector. These come from the learned potential's harmonic phonons, on a mesh of 12×12×4. A finite mesh misses a little of the longest waves' motion. At 300 K the distinct sites have the following, in Å², with B = 8π²U for the mean.

| Element and Wyckoff letter | x | y | z | Least U | Middle | Greatest | Mean U | B |
| --- | --- | --- | --- | --- | --- | --- | --- | --- |
| F a | 0.8652 | 0.5329 | 0.7782 | 0.0067 | 0.0120 | 0.0165 | 0.0118 | 0.93 |
| F a | 0.0648 | 0.1571 | 0.1871 | 0.0080 | 0.0149 | 0.0193 | 0.0140 | 1.11 |
| F a | 0.4212 | 0.6547 | 0.7234 | 0.0064 | 0.0125 | 0.0154 | 0.0114 | 0.90 |
| F a | 0.5136 | 0.0455 | 0.2458 | 0.0080 | 0.0134 | 0.0184 | 0.0133 | 1.05 |
| F a | 0.4787 | 0.9956 | 0.5535 | 0.0066 | 0.0131 | 0.0176 | 0.0124 | 0.98 |
| F a | 0.5296 | 0.3206 | 0.1071 | 0.0080 | 0.0131 | 0.0176 | 0.0129 | 1.02 |
| F a | 0.4061 | 0.3798 | 0.8622 | 0.0072 | 0.0126 | 0.0165 | 0.0121 | 0.95 |
| F a | 0.0346 | 0.1056 | 0.4930 | 0.0067 | 0.0124 | 0.0178 | 0.0123 | 0.97 |
| F a | 0.6269 | 0.2847 | 0.4075 | 0.0090 | 0.0230 | 0.0255 | 0.0192 | 1.51 |
| F a | 0.8082 | 0.5556 | 0.9601 | 0.0066 | 0.0124 | 0.0166 | 0.0119 | 0.94 |
| F a | 0.1240 | 0.1465 | 0.0116 | 0.0065 | 0.0124 | 0.0158 | 0.0116 | 0.91 |
| F a | 0.7497 | 0.3302 | 0.6355 | 0.0074 | 0.0116 | 0.0138 | 0.0109 | 0.86 |
| F a | 0.3626 | 0.5158 | 0.5521 | 0.0065 | 0.0135 | 0.0168 | 0.0123 | 0.97 |
| F a | 0.2549 | 0.6705 | 0.0132 | 0.0066 | 0.0128 | 0.0159 | 0.0118 | 0.93 |
| F a | 0.1855 | 0.6385 | 0.1877 | 0.0078 | 0.0150 | 0.0180 | 0.0136 | 1.07 |
| F a | 0.9109 | 0.8617 | 0.3276 | 0.0085 | 0.0199 | 0.0221 | 0.0168 | 1.33 |
| F a | 0.7340 | 0.0593 | 0.7773 | 0.0064 | 0.0122 | 0.0163 | 0.0116 | 0.92 |
| F a | 0.0102 | 0.8313 | 0.6309 | 0.0078 | 0.0125 | 0.0161 | 0.0121 | 0.96 |
| F a | 0.1704 | 0.3647 | 0.3261 | 0.0085 | 0.0199 | 0.0208 | 0.0164 | 1.30 |
| F a | 0.7913 | 0.8213 | 0.1018 | 0.0074 | 0.0112 | 0.0145 | 0.0110 | 0.87 |
| F a | 0.1360 | 0.8789 | 0.8741 | 0.0072 | 0.0126 | 0.0165 | 0.0121 | 0.96 |
| F a | 0.9160 | 0.6206 | 0.4921 | 0.0067 | 0.0124 | 0.0183 | 0.0125 | 0.99 |
| F a | 0.3790 | 0.7888 | 0.4139 | 0.0080 | 0.0189 | 0.0214 | 0.0161 | 1.27 |
| F a | 0.2877 | 0.1786 | 0.7225 | 0.0065 | 0.0127 | 0.0157 | 0.0117 | 0.92 |
| F a | 0.6356 | 0.5303 | 0.2465 | 0.0081 | 0.0126 | 0.0197 | 0.0135 | 1.06 |
| F a | 0.6779 | 0.0294 | 0.9587 | 0.0066 | 0.0124 | 0.0168 | 0.0119 | 0.94 |
| Mn a | 0.5769 | 0.3561 | 0.7496 | 0.0054 | 0.0058 | 0.0063 | 0.0058 | 0.46 |
| Mn a | 0.3453 | 0.3435 | 0.2217 | 0.0064 | 0.0067 | 0.0076 | 0.0069 | 0.54 |
| Mn a | 0.2028 | 0.8085 | 0.5182 | 0.0056 | 0.0058 | 0.0076 | 0.0063 | 0.50 |
| Mn a | 0.8537 | 0.8445 | 0.2225 | 0.0068 | 0.0069 | 0.0082 | 0.0073 | 0.57 |
| Mn a | 0.9669 | 0.8506 | 0.9863 | 0.0055 | 0.0058 | 0.0064 | 0.0059 | 0.47 |
| Co a | 0.4669 | 0.3497 | 0.9862 | 0.0068 | 0.0069 | 0.0078 | 0.0072 | 0.57 |
| Co a | 0.0768 | 0.8555 | 0.7504 | 0.0067 | 0.0069 | 0.0077 | 0.0071 | 0.56 |
| Co a | 0.6952 | 0.3069 | 0.5116 | 0.0064 | 0.0067 | 0.0087 | 0.0073 | 0.57 |

| T (K) | Mean U of F | Mean U of Mn | Mean U of Co |
| --- | --- | --- | --- |
| 0 | 0.0040 | 0.0015 | 0.0017 |
| 100 | 0.0057 | 0.0026 | 0.0029 |
| 200 | 0.0092 | 0.0045 | 0.0050 |
| 300 | 0.0130 | 0.0064 | 0.0072 |
| 400 | 0.0169 | 0.0085 | 0.0094 |
| 600 | 0.0249 | 0.0125 | 0.0140 |
| 900 | 0.0371 | 0.0187 | 0.0209 |

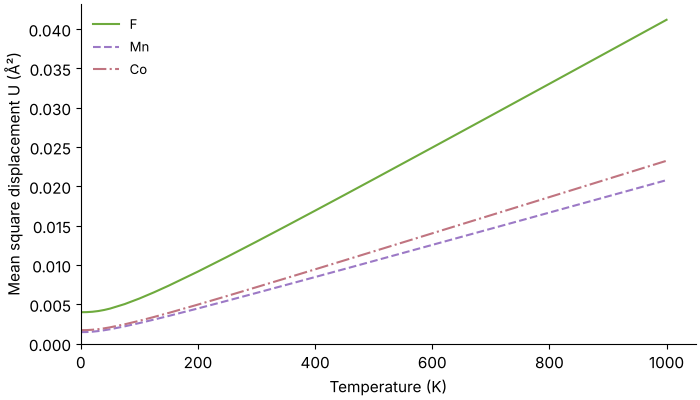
The harmonic mean square displacement along one direction in F2, averaged over directions and over each element's atoms. What remains at 0 K is zero-point motion.

### The strongest X-ray line, worked through

For 0 0 4, d = 3.8604 Å, so 2θ = 23.02° and sin θ/λ = 0.1295 per Å. Each element's sum is over its atoms in the calculated cell of 34, and holds their phases and thermal factors.

| Element | f (electrons) | Sum, real part | Imaginary part |
| --- | --- | --- | --- |
| F | 7.88 | 2.763 | −0.443 |
| Mn | 21.51 | 4.325 | −1.186 |
| Co | 23.65 | 2.867 | −0.042 |

Adding f times each sum gives |F| = 185.1 electrons. The line's strength is |F|² times the number of equivalent reflections, 2, times the Lorentz and polarisation factor (1 + cos²2θ)/(sin²θ·cos θ) = 47.3. Neutrons have the same form without the factor 1 + cos²2θ.

### Lines

From 2θ = 3.1° to 70°, 204 distinct reflections reach 1% of the strongest for X-rays or for neutrons. These are the 150 strongest. Reflections that overlap are listed apart.

| h k l | d (Å) | 2θ (°) | Equivalents | X-ray F (electrons) | X-ray strength (strongest = 100) | Neutron F (fm) | Neutron strength (strongest = 100) |
| --- | --- | --- | --- | --- | --- | --- | --- |
| 0 0 1 | 15.4417 | 5.72 | 2 | 13.2 | 8.7 | 5.7 | 9.6 |
| 0 0 2 | 7.7208 | 11.45 | 2 | 20.3 | 5.0 | 5.8 | 2.5 |
| 0 0 3 | 5.1472 | 17.21 | 2 | 31.4 | 5.3 | 4.6 | 0.7 |
| 1 0 −1 | 4.5052 | 19.69 | 2 | 3.8 | 0.1 | 9.9 | 2.5 |
| 1 0 2 | 4.5042 | 19.69 | 2 | 2.5 | 0.0 | 9.5 | 2.3 |
| 0 1 2 | 4.3733 | 20.29 | 2 | 4.2 | 0.1 | 11.3 | 3.1 |
| 0 1 −2 | 4.3192 | 20.55 | 2 | 2.6 | 0.0 | 11.3 | 3.0 |
| 1 0 −2 | 3.8914 | 22.83 | 2 | 3.5 | 0.0 | 10.5 | 2.1 |
| 1 0 3 | 3.8903 | 22.84 | 2 | 8.0 | 0.2 | 10.2 | 2.0 |
| 0 0 4 | 3.8604 | 23.02 | 2 | 185.1 | 100.0 | 6.9 | 0.9 |
| 1 1 1 | 3.6065 | 24.67 | 2 | 123.8 | 38.7 | 6.9 | 0.8 |
| 1 −1 0 | 3.6058 | 24.67 | 2 | 129.0 | 42.1 | 7.8 | 1.0 |
| 1 1 0 | 3.5989 | 24.72 | 2 | 151.3 | 57.6 | 10.2 | 1.7 |
| 1 −1 1 | 3.5979 | 24.72 | 2 | 145.9 | 53.5 | 9.8 | 1.6 |
| 1 1 2 | 3.4310 | 25.95 | 2 | 50.4 | 5.8 | 2.0 | 0.1 |
| −1 1 1 | 3.4307 | 25.95 | 2 | 46.9 | 5.0 | 2.5 | 0.1 |
| 1 1 −1 | 3.4116 | 26.10 | 2 | 51.0 | 5.8 | 4.2 | 0.3 |
| 1 −1 2 | 3.4105 | 26.11 | 2 | 56.4 | 7.1 | 4.0 | 0.2 |
| −1 1 2 | 3.1403 | 28.40 | 2 | 53.1 | 5.3 | 1.9 | 0.0 |
| 1 1 3 | 3.1403 | 28.40 | 2 | 48.9 | 4.5 | 2.5 | 0.1 |
| 1 1 −2 | 3.1157 | 28.63 | 2 | 35.8 | 2.4 | 8.4 | 0.9 |
| 1 −1 3 | 3.1146 | 28.64 | 2 | 34.1 | 2.1 | 7.9 | 0.8 |
| 0 0 5 | 3.0883 | 28.89 | 2 | 77.1 | 10.8 | 11.6 | 1.7 |
| −1 1 3 | 2.8146 | 31.77 | 2 | 60.2 | 5.3 | 12.9 | 1.7 |
| 1 1 4 | 2.8145 | 31.77 | 2 | 60.5 | 5.4 | 16.2 | 2.7 |
| 1 1 −3 | 2.7897 | 32.06 | 2 | 52.4 | 4.0 | 5.7 | 0.3 |
| 1 −1 4 | 2.7887 | 32.07 | 2 | 53.4 | 4.1 | 7.3 | 0.5 |
| 0 2 0 | 2.6290 | 34.08 | 2 | 136.0 | 23.4 | 25.7 | 6.0 |
| 0 2 −1 | 2.5860 | 34.66 | 2 | 24.0 | 0.7 | 17.7 | 2.7 |
| 2 0 1 | 2.5049 | 35.82 | 2 | 85.9 | 8.4 | 69.1 | 39.5 |
| −1 1 4 | 2.5044 | 35.83 | 2 | 99.3 | 11.2 | 41.5 | 14.3 |
| 1 1 5 | 2.5041 | 35.83 | 2 | 94.6 | 10.2 | 43.9 | 15.9 |
| 0 2 2 | 2.4989 | 35.91 | 2 | 26.2 | 0.8 | 21.2 | 3.7 |
| 1 1 −4 | 2.4817 | 36.17 | 2 | 80.6 | 7.2 | 64.6 | 33.9 |
| 1 −1 5 | 2.4809 | 36.18 | 2 | 76.1 | 6.4 | 66.5 | 35.9 |
| 0 2 3 | 2.3541 | 38.20 | 2 | 34.3 | 1.2 | 54.3 | 21.7 |
| 0 2 −3 | 2.3287 | 38.63 | 2 | 25.4 | 0.6 | 27.7 | 5.5 |
| 0 1 6 | 2.3239 | 38.72 | 2 | 11.2 | 0.1 | 19.8 | 2.8 |
| 1 2 1 | 2.3236 | 38.72 | 2 | 34.7 | 1.2 | 30.7 | 6.7 |
| 1 −2 0 | 2.3232 | 38.73 | 2 | 28.6 | 0.8 | 24.0 | 4.1 |
| 1 2 0 | 2.3195 | 38.79 | 2 | 21.1 | 0.4 | 16.4 | 1.9 |
| 1 −2 1 | 2.3190 | 38.80 | 2 | 22.9 | 0.5 | 24.7 | 4.4 |
| 0 1 −6 | 2.2995 | 39.14 | 2 | 12.1 | 0.1 | 18.3 | 2.3 |
| −1 2 1 | 2.2763 | 39.56 | 2 | 29.8 | 0.8 | 36.2 | 9.0 |
| 1 2 −1 | 2.2651 | 39.76 | 2 | 18.0 | 0.3 | 24.9 | 4.3 |
| 2 1 1 | 2.2616 | 39.83 | 2 | 39.5 | 1.4 | 38.8 | 10.3 |
| 2 −1 1 | 2.2612 | 39.83 | 2 | 34.2 | 1.0 | 26.1 | 4.6 |
| 2 0 4 | 2.2521 | 40.00 | 2 | 6.3 | 0.0 | 17.2 | 2.0 |
| 2 1 2 | 2.2395 | 40.24 | 2 | 51.2 | 2.3 | 43.7 | 12.8 |
| 2 −1 0 | 2.2392 | 40.24 | 2 | 54.6 | 2.6 | 47.7 | 15.2 |
| 2 1 0 | 2.2360 | 40.30 | 2 | 28.2 | 0.7 | 25.7 | 4.4 |
| 2 −1 2 | 2.2354 | 40.31 | 2 | 29.3 | 0.7 | 26.4 | 4.7 |
| 1 1 −5 | 2.2106 | 40.79 | 2 | 8.1 | 0.1 | 30.8 | 6.2 |
| 1 −1 6 | 2.2100 | 40.80 | 2 | 7.9 | 0.1 | 34.1 | 7.6 |
| −1 2 2 | 2.1868 | 41.25 | 2 | 39.7 | 1.3 | 45.9 | 13.5 |
| 0 2 4 | 2.1866 | 41.25 | 2 | 22.6 | 0.4 | 116.4 | 86.8 |
| 2 1 3 | 2.1736 | 41.51 | 2 | 78.6 | 5.1 | 59.7 | 22.6 |
| −2 1 1 | 2.1736 | 41.51 | 2 | 100.4 | 8.3 | 105.3 | 70.2 |
| 1 2 −2 | 2.1702 | 41.58 | 2 | 90.4 | 6.7 | 94.2 | 56.1 |
| 1 −2 3 | 2.1696 | 41.59 | 2 | 69.5 | 3.9 | 49.9 | 15.7 |
| 2 1 −1 | 2.1672 | 41.64 | 2 | 45.0 | 1.7 | 54.8 | 18.9 |
| 0 2 −4 | 2.1596 | 41.79 | 2 | 61.5 | 3.1 | 66.2 | 27.4 |
| 1 0 −6 | 2.1468 | 42.06 | 2 | 111.2 | 9.8 | 88.7 | 48.7 |
| 1 0 7 | 2.1463 | 42.07 | 2 | 122.0 | 11.8 | 127.1 | 100.0 |
| 2 0 −3 | 2.1016 | 43.00 | 2 | 88.4 | 5.9 | 49.2 | 14.4 |
| 2 0 5 | 2.1010 | 43.02 | 2 | 88.0 | 5.9 | 52.2 | 16.2 |
| 2 1 4 | 2.0747 | 43.59 | 2 | 15.8 | 0.2 | 18.7 | 2.0 |
| 1 2 4 | 2.0691 | 43.71 | 2 | 23.7 | 0.4 | 22.6 | 3.0 |
| −1 2 3 | 2.0690 | 43.72 | 2 | 28.4 | 0.6 | 26.9 | 4.2 |
| 2 1 −2 | 2.0664 | 43.77 | 2 | 24.8 | 0.4 | 25.8 | 3.8 |
| 2 −1 4 | 2.0657 | 43.79 | 2 | 22.1 | 0.4 | 21.4 | 2.6 |
| 1 2 −3 | 2.0492 | 44.16 | 2 | 57.8 | 2.4 | 57.6 | 18.8 |
| 1 −2 4 | 2.0486 | 44.17 | 2 | 60.2 | 2.6 | 55.6 | 17.6 |
| 0 1 −7 | 2.0245 | 44.73 | 2 | 5.9 | 0.0 | 18.9 | 2.0 |
| 0 2 5 | 2.0152 | 44.94 | 2 | 20.4 | 0.3 | 22.2 | 2.7 |
| 0 2 −5 | 1.9888 | 45.58 | 2 | 30.5 | 0.6 | 43.3 | 10.1 |
| 1 1 −6 | 1.9792 | 45.81 | 2 | 20.2 | 0.3 | 23.0 | 2.8 |
| 1 −1 7 | 1.9787 | 45.82 | 2 | 20.7 | 0.3 | 21.9 | 2.6 |
| 2 1 5 | 1.9561 | 46.38 | 2 | 30.3 | 0.6 | 29.2 | 4.4 |
| 2 1 −3 | 1.9467 | 46.62 | 2 | 18.9 | 0.2 | 20.1 | 2.1 |
| 2 −1 5 | 1.9460 | 46.64 | 2 | 20.3 | 0.3 | 23.2 | 2.8 |
| 2 0 −4 | 1.9457 | 46.64 | 2 | 36.8 | 0.9 | 20.9 | 2.3 |
| 2 0 6 | 1.9452 | 46.66 | 2 | 28.7 | 0.5 | 21.6 | 2.4 |
| −1 2 4 | 1.9371 | 46.86 | 2 | 20.9 | 0.3 | 25.0 | 3.2 |
| 0 0 8 | 1.9302 | 47.04 | 2 | 122.5 | 9.3 | 19.6 | 2.0 |
| 1 −2 5 | 1.9157 | 47.42 | 2 | 21.2 | 0.3 | 27.5 | 3.8 |
| 0 2 6 | 1.8515 | 49.17 | 2 | 22.4 | 0.3 | 28.6 | 3.9 |
| 2 1 6 | 1.8295 | 49.80 | 2 | 20.9 | 0.2 | 21.8 | 2.2 |
| 2 2 1 | 1.8137 | 50.26 | 2 | 172.4 | 15.8 | 34.2 | 5.3 |
| 2 −2 1 | 1.8133 | 50.28 | 2 | 172.3 | 15.8 | 34.5 | 5.4 |
| −1 2 5 | 1.8026 | 50.60 | 2 | 24.4 | 0.3 | 28.7 | 3.7 |
| −1 1 7 | 1.7978 | 50.74 | 2 | 20.9 | 0.2 | 22.5 | 2.3 |
| 1 1 8 | 1.7976 | 50.75 | 2 | 19.3 | 0.2 | 24.2 | 2.6 |
| 0 0 9 | 1.7157 | 53.35 | 2 | 121.0 | 6.8 | 32.7 | 4.4 |
| 0 3 2 | 1.7142 | 53.41 | 2 | 11.2 | 0.1 | 24.4 | 2.5 |
| 2 1 7 | 1.7035 | 53.77 | 2 | 22.9 | 0.2 | 29.4 | 3.5 |
| 0 2 7 | 1.7011 | 53.85 | 2 | 13.6 | 0.1 | 35.1 | 5.0 |
| 2 −1 7 | 1.6936 | 54.11 | 2 | 28.4 | 0.4 | 34.2 | 4.7 |
| −1 2 6 | 1.6727 | 54.84 | 2 | 17.7 | 0.1 | 33.4 | 4.4 |
| 1 3 1 | 1.6532 | 55.54 | 2 | 87.2 | 3.2 | 19.1 | 1.4 |
| 1 2 −6 | 1.6531 | 55.54 | 2 | 36.1 | 0.6 | 51.9 | 10.4 |
| 1 −3 0 | 1.6530 | 55.55 | 2 | 91.2 | 3.5 | 21.5 | 1.8 |
| 1 3 0 | 1.6510 | 55.62 | 2 | 140.4 | 8.3 | 37.7 | 5.5 |
| 1 −3 1 | 1.6507 | 55.63 | 2 | 142.3 | 8.5 | 43.6 | 7.3 |
| 3 0 0 | 1.6485 | 55.72 | 2 | 15.5 | 0.1 | 31.5 | 3.8 |
| 2 2 5 | 1.6473 | 55.76 | 2 | 163.7 | 11.3 | 39.5 | 6.0 |
| −2 2 3 | 1.6472 | 55.76 | 2 | 142.6 | 8.5 | 18.9 | 1.4 |
| 2 2 −3 | 1.6359 | 56.18 | 2 | 108.0 | 4.8 | 3.9 | 0.1 |
| 2 −2 5 | 1.6353 | 56.20 | 2 | 127.3 | 6.7 | 15.6 | 0.9 |
| −1 1 8 | 1.6304 | 56.39 | 2 | 173.9 | 12.4 | 48.2 | 8.8 |
| 1 1 9 | 1.6303 | 56.39 | 2 | 154.9 | 9.8 | 27.2 | 2.8 |
| 1 −3 2 | 1.6300 | 56.40 | 2 | 79.0 | 2.6 | 35.3 | 4.7 |
| 1 1 −8 | 1.6185 | 56.84 | 2 | 146.9 | 8.7 | 18.1 | 1.2 |
| 1 −1 9 | 1.6182 | 56.85 | 2 | 127.4 | 6.5 | 4.6 | 0.1 |
| 3 0 −1 | 1.6122 | 57.08 | 2 | 48.9 | 1.0 | 63.4 | 14.9 |
| 1 3 3 | 1.6032 | 57.43 | 2 | 32.2 | 0.4 | 24.4 | 2.2 |
| 3 1 2 | 1.5899 | 57.96 | 2 | 78.7 | 2.4 | 7.4 | 0.2 |
| 3 −1 1 | 1.5897 | 57.97 | 2 | 79.9 | 2.5 | 7.8 | 0.2 |
| 3 1 1 | 1.5893 | 57.98 | 2 | 96.9 | 3.6 | 8.7 | 0.3 |
| 3 −1 2 | 1.5890 | 57.99 | 2 | 83.8 | 2.7 | 8.4 | 0.3 |
| 2 −1 8 | 1.5743 | 58.59 | 2 | 17.3 | 0.1 | 37.3 | 5.0 |
| 0 2 8 | 1.5659 | 58.93 | 2 | 101.2 | 3.8 | 3.0 | 0.0 |
| 1 3 4 | 1.5556 | 59.36 | 2 | 73.0 | 1.9 | 5.7 | 0.1 |
| 0 2 −8 | 1.5461 | 59.77 | 2 | 74.5 | 2.0 | 10.2 | 0.4 |
| −3 1 1 | 1.5427 | 59.91 | 2 | 27.7 | 0.3 | 30.9 | 3.3 |
| 2 0 −7 | 1.5291 | 60.50 | 2 | 86.7 | 2.6 | 6.5 | 0.1 |
| 2 0 9 | 1.5287 | 60.51 | 2 | 76.6 | 2.0 | 17.5 | 1.0 |
| 1 3 5 | 1.4977 | 61.91 | 2 | 83.9 | 2.3 | 16.7 | 0.9 |
| −1 3 4 | 1.4976 | 61.91 | 2 | 77.3 | 2.0 | 26.3 | 2.3 |
| 1 3 −4 | 1.4830 | 62.58 | 2 | 94.2 | 2.9 | 29.4 | 2.8 |
| 1 −3 5 | 1.4828 | 62.60 | 2 | 112.3 | 4.1 | 6.9 | 0.2 |
| 2 2 −5 | 1.4763 | 62.90 | 2 | 22.3 | 0.2 | 31.7 | 3.2 |
| 2 −2 7 | 1.4758 | 62.93 | 2 | 31.4 | 0.3 | 24.6 | 1.9 |
| 2 −1 9 | 1.4637 | 63.51 | 2 | 15.7 | 0.1 | 27.7 | 2.4 |
| 0 3 6 | 1.4578 | 63.80 | 2 | 12.7 | 0.1 | 26.7 | 2.2 |
| −3 1 3 | 1.4461 | 64.37 | 2 | 110.6 | 3.7 | 4.0 | 0.0 |
| 3 1 6 | 1.4460 | 64.38 | 2 | 123.9 | 4.7 | 25.3 | 2.0 |
| 3 1 −3 | 1.4418 | 64.59 | 2 | 160.5 | 7.8 | 58.2 | 10.5 |
| 3 −1 6 | 1.4414 | 64.61 | 2 | 161.0 | 7.8 | 65.4 | 13.2 |
| 0 2 −9 | 1.4281 | 65.28 | 2 | 130.6 | 5.0 | 54.7 | 9.1 |
| 2 0 −8 | 1.4157 | 65.93 | 2 | 90.0 | 2.3 | 12.6 | 0.5 |
| 1 0 11 | 1.4110 | 66.18 | 2 | 29.6 | 0.3 | 47.3 | 6.7 |
| 2 3 −1 | 1.4093 | 66.27 | 2 | 15.9 | 0.1 | 33.1 | 3.3 |
| 3 −2 1 | 1.4085 | 66.31 | 2 | 17.8 | 0.1 | 26.7 | 2.1 |
| 2 2 8 | 1.4072 | 66.38 | 2 | 51.3 | 0.8 | 25.3 | 1.9 |
| −3 1 4 | 1.3871 | 67.47 | 2 | 27.0 | 0.2 | 31.7 | 2.9 |
| 3 1 7 | 1.3869 | 67.48 | 2 | 27.2 | 0.2 | 26.1 | 2.0 |
| 3 1 −4 | 1.3824 | 67.73 | 2 | 47.6 | 0.6 | 43.8 | 5.5 |
| 3 −1 7 | 1.3820 | 67.75 | 2 | 54.7 | 0.8 | 40.3 | 4.7 |
| −3 2 1 | 1.3763 | 68.07 | 2 | 15.6 | 0.1 | 26.1 | 2.0 |

## Limits

As a test, six supercells were drawn from the harmonic phonons' own distribution of displacements, with zero-point motion. This is the rms force that the harmonic constants miss in them, as a share of the whole, at the first of 100, 300 and 600 K where it passes 40%. The test's supercell is smaller than the phonons', and has harmonic constants of its own. A large share need not shift an element's mean frequency much.

| T (K) | All atoms of F2 | F | Mn | Co |
| --- | --- | --- | --- | --- |
| 600 | 34% | 35% | 30% | 45% |

Texture, absorption, anomalous scattering and diffuse scattering are left out. Each ordering is periodic, so lines that come only from its order would be weaker, broader or absent in a disordered sample. The neutron pattern is the nuclei's alone, with no magnetic lines. For Co in F2 45% of the rms force isn't harmonic at 600 K, so that element's motion is rough from there. No separate long-range electric term is added to the phonons, so the splitting of longitudinal from transverse optical modes is missing at Γ and rough near it. Fluorescence from Co and Mn would raise the background at this wavelength (copper Kα₁).
